# Absorption with the atoms in motion: Zr5Po4F12, polymorph S2

The nominal charges in Zr5Po4F12 are Zr +4, Po -2 and F -1.

## Absorption with the atoms in motion, of Zr5Po4F12 in polymorph S2

Structure: S2 (P1), 42 atoms

Displacing a supercell's atoms lets light drive transitions that the static crystal forbids, by momentum or by symmetry, and it shifts and smears the allowed ones. So the independent-particle spectrum of the main supercell of 126 atoms, from the calculation of the gap against temperature, is compared at rest and as displaced for 300 K. Each is VASP's, in r²SCAN+rVV10 at the held density, on a 2×3×2 mesh of 6 distinct wave vectors, with Gaussians of 0.1 eV. It is used up to 3.40 eV, within which the empty bands cover every transition. The density comes from one wave vector and the mesh need not have the crystal's symmetry, so directions that should be alike can differ a little.

### At rest

The least gap on the mesh is 0.6466 eV. VASP printed these diagonal components:

```
  frequency dependent IMAGINARY DIELECTRIC FUNCTION (independent particle, no local field effects) density-density
     E(ev)      X         Y         Z
    0.000000   -0.000000    0.000000   -0.000000
    0.100000    0.000001    0.000001    0.000000
    0.200000    0.000002    0.000001    0.000001
    0.300000    0.000083    0.000000    0.000002
    0.400000    0.032251    0.000010    0.000038
    0.500000    1.790116    0.000552    0.002080
    0.600000   13.793754    0.004808    0.019271
    0.700000   16.549656    0.016289    0.076228
    0.800000    7.649468    0.032107    0.141415
    0.900000    5.302968    0.049840    0.072267
    1.000000    5.162995    0.251874    0.222418
    1.100000    3.868795    0.520962    0.491447
    1.200000    3.581970    0.494588    0.800038
    1.300000    2.448166    0.318669    1.451184
    1.400000    1.797665    0.423065    1.710834
    1.500000    2.619410    0.683779    2.015477
    1.600000    3.715463    0.846569    2.558494
    1.700000    4.324740    1.177304    3.422327
    1.800000    4.177426    1.387374    3.890184
    1.900000    4.347751    1.486266    4.772598
    2.000000    5.448250    1.582528    6.068769
    2.100000    7.601765    1.889168    6.428103
    2.200000    8.140282    2.126420    6.061853
    2.300000    8.339760    2.241158    6.221930
    2.400000    8.167628    2.789073    6.510767
    2.500000    7.508431    3.541508    6.834650
    2.600000    6.544033    4.087698    6.873023
    2.700000    6.079740    4.505934    6.062299
    2.800000    6.252912    4.477782    5.593270
    2.900000    6.989935    4.543169    5.875454
    3.000000    7.223650    4.102082    5.948686
    3.100000    7.328620    3.957545    5.880970
    3.200000    7.898618    4.521381    5.807473
    3.300000    8.079916    5.182028    5.646634
    3.400000    7.576626    5.793497    5.804421
```

### At 300 K, pattern 1, forward

The least gap on the mesh is 0.5927 eV. VASP printed these diagonal components:

```
  frequency dependent IMAGINARY DIELECTRIC FUNCTION (independent particle, no local field effects) density-density
     E(ev)      X         Y         Z
    0.000000    0.000000    0.000000    0.000000
    0.100000    0.000300    0.000007    0.000024
    0.200000    0.000069    0.000005    0.000012
    0.300000    0.002565    0.000005    0.000015
    0.400000    0.347697    0.000268    0.000317
    0.500000    6.598872    0.005231    0.007907
    0.600000   18.427304    0.019478    0.057089
    0.700000   11.045882    0.031092    0.137999
    0.800000    5.202109    0.029322    0.115062
    0.900000    6.435726    0.074500    0.185531
    1.000000    5.431418    0.175430    0.347129
    1.100000    4.306214    0.377649    0.626995
    1.200000    4.195729    0.599930    1.072952
    1.300000    2.710466    0.610970    1.386447
    1.400000    3.009630    0.763265    1.932073
    1.500000    4.273319    0.954223    2.709615
    1.600000    5.082752    1.176450    3.391222
    1.700000    4.835320    1.454347    3.943290
    1.800000    5.083199    1.652954    4.899308
    1.900000    6.220872    1.821826    5.560209
    2.000000    6.831017    2.047568    6.202917
    2.100000    7.407518    2.349588    6.710390
    2.200000    8.637320    2.663540    6.480174
    2.300000    7.683837    3.078690    6.017238
    2.400000    6.574314    3.626086    6.040750
    2.500000    6.677764    4.051574    6.073449
    2.600000    7.242615    4.295509    5.837061
    2.700000    7.297385    4.755007    6.037406
    2.800000    7.280551    4.903076    6.105651
    2.900000    7.260369    4.530810    5.862688
    3.000000    7.090219    4.472491    5.790306
    3.100000    7.279656    4.601762    5.986585
    3.200000    7.501148    4.627251    5.896476
    3.300000    7.554570    4.778891    5.753744
    3.400000    7.603507    5.015015    5.519622
```

### At 300 K, pattern 1, reversed

The least gap on the mesh is 0.6248 eV. VASP printed these diagonal components:

```
  frequency dependent IMAGINARY DIELECTRIC FUNCTION (independent particle, no local field effects) density-density
     E(ev)      X         Y         Z
    0.000000    0.000000    0.000000    0.000000
    0.100000    0.000006    0.000001    0.000001
    0.200000    0.000014    0.000001    0.000004
    0.300000    0.000368    0.000001    0.000006
    0.400000    0.091429    0.000059    0.000124
    0.500000    3.248437    0.002071    0.004469
    0.600000   16.060321    0.011598    0.030345
    0.700000   13.561726    0.026219    0.110460
    0.800000    7.219404    0.078088    0.205711
    0.900000    6.690788    0.329008    0.364173
    1.000000    4.584303    0.535807    0.686721
    1.100000    3.768814    0.549300    0.969174
    1.200000    3.648349    0.572212    1.497019
    1.300000    2.559043    0.519954    1.919191
    1.400000    2.706762    0.650170    2.051003
    1.500000    3.587970    0.949053    2.257990
    1.600000    4.008358    1.265306    2.719304
    1.700000    4.435697    1.494793    3.422219
    1.800000    5.019648    1.486702    4.404130
    1.900000    5.979720    1.564428    5.315680
    2.000000    7.059545    1.926894    5.686150
    2.100000    7.162067    2.268567    6.145492
    2.200000    7.114608    2.581873    6.210035
    2.300000    7.680092    2.917783    6.497222
    2.400000    8.207831    3.193278    7.188411
    2.500000    7.751157    3.454205    7.204761
    2.600000    6.986215    3.615328    6.754922
    2.700000    6.709854    3.889779    6.419371
    2.800000    6.837524    4.028939    6.218433
    2.900000    7.336413    4.124665    5.922656
    3.000000    7.408034    4.413089    5.752912
    3.100000    7.363532    4.807828    5.987920
    3.200000    7.533127    5.211213    6.264193
    3.300000    7.610879    5.383095    6.308547
    3.400000    7.916412    5.455702    6.368614
```

### At 300 K, pattern 2, forward

The least gap on the mesh is 0.5896 eV. VASP printed these diagonal components:

```
  frequency dependent IMAGINARY DIELECTRIC FUNCTION (independent particle, no local field effects) density-density
     E(ev)      X         Y         Z
    0.000000    0.000000    0.000000    0.000000
    0.100000    0.000020    0.000002    0.000007
    0.200000    0.000051    0.000004    0.000014
    0.300000    0.003159    0.000006    0.000017
    0.400000    0.406220    0.000225    0.000261
    0.500000    7.263657    0.003993    0.004650
    0.600000   18.586338    0.013307    0.024598
    0.700000   11.165983    0.028633    0.068661
    0.800000    7.739189    0.099831    0.081918
    0.900000    6.261476    0.253983    0.168990
    1.000000    5.048953    0.341127    0.355639
    1.100000    3.689730    0.462094    0.704682
    1.200000    3.386389    0.587333    1.214323
    1.300000    3.101954    0.662752    1.698261
    1.400000    2.877275    0.953880    2.081895
    1.500000    3.148983    1.264099    2.698667
    1.600000    3.924754    1.516634    3.587526
    1.700000    5.069950    1.612124    4.280665
    1.800000    5.561668    1.674468    4.971870
    1.900000    6.037625    1.755792    5.691104
    2.000000    7.283023    1.927345    5.623128
    2.100000    8.203783    2.339748    5.676755
    2.200000    8.244712    3.007268    6.030485
    2.300000    8.125261    3.380407    6.467204
    2.400000    7.357178    3.770050    7.183704
    2.500000    6.500703    4.125452    7.291858
    2.600000    6.606052    4.314528    7.030250
    2.700000    6.904022    4.409767    6.777598
    2.800000    7.002309    4.438758    6.286304
    2.900000    7.341419    4.343146    6.005161
    3.000000    7.476617    4.420088    5.960412
    3.100000    7.596084    4.670991    5.956198
    3.200000    7.994623    5.021037    6.112056
    3.300000    8.030503    5.101642    6.307171
    3.400000    7.846915    5.235972    6.196012
```

### At 300 K, pattern 2, reversed

The least gap on the mesh is 0.5727 eV. VASP printed these diagonal components:

```
  frequency dependent IMAGINARY DIELECTRIC FUNCTION (independent particle, no local field effects) density-density
     E(ev)      X         Y         Z
    0.000000    0.000000    0.000000    0.000000
    0.100000    0.000940    0.000109    0.000004
    0.200000    0.000189    0.000020    0.000014
    0.300000    0.006921    0.000012    0.000070
    0.400000    0.642063    0.000191    0.002479
    0.500000    8.522289    0.003463    0.033863
    0.600000   17.492858    0.017184    0.116016
    0.700000    9.184278    0.041028    0.229616
    0.800000    4.437254    0.084456    0.189712
    0.900000    5.748858    0.207417    0.289266
    1.000000    5.456674    0.292543    0.457744
    1.100000    4.356994    0.430084    0.882832
    1.200000    3.253138    0.554885    1.445076
    1.300000    3.094866    0.594619    1.826549
    1.400000    3.474609    0.828400    2.132099
    1.500000    3.966605    1.092061    2.423790
    1.600000    4.476366    1.277681    3.088173
    1.700000    5.037395    1.347137    3.954154
    1.800000    5.549120    1.480964    4.822247
    1.900000    6.315772    1.686339    5.351056
    2.000000    7.330715    1.818644    5.952417
    2.100000    7.223404    2.096103    6.158701
    2.200000    6.959631    2.614965    6.205477
    2.300000    7.018461    2.975046    6.373730
    2.400000    7.036220    3.116805    6.478474
    2.500000    6.859482    3.491042    6.302134
    2.600000    6.428527    3.718179    6.123952
    2.700000    6.541050    3.865203    6.112629
    2.800000    7.034250    3.918767    5.860389
    2.900000    7.312830    4.250582    5.894685
    3.000000    7.384532    4.448752    6.078749
    3.100000    7.231304    4.436439    5.942443
    3.200000    6.962985    4.546834    5.694389
    3.300000    7.116688    4.731514    5.647721
    3.400000    7.484477    5.041882    5.645332
```

### The onset and the weight

VASP's data file has the same curves more finely. Averaged over the three directions, over steps of 0.02 eV, and over each pair of arrangements, they are:

```
E (eV), at rest, pattern 1, pattern 2
0.02 0.0000 0.0000 0.0001
0.04 0.0000 0.0000 0.0001
0.06 0.0000 0.0000 0.0002
0.08 0.0000 0.0000 0.0002
0.10 0.0000 0.0000 0.0002
0.12 0.0000 0.0000 0.0002
0.14 0.0000 0.0000 0.0001
0.16 0.0000 0.0000 0.0001
0.24 0.0000 0.0000 0.0001
0.26 0.0000 0.0000 0.0002
0.28 0.0000 0.0002 0.0006
0.30 0.0000 0.0005 0.0018
0.32 0.0001 0.0017 0.0053
0.34 0.0004 0.0048 0.0143
0.36 0.0013 0.0131 0.0360
0.38 0.0041 0.0327 0.0837
0.40 0.0114 0.0760 0.1803
0.42 0.0295 0.1636 0.3597
0.44 0.0708 0.3266 0.6643
0.46 0.1568 0.6046 1.1365
0.48 0.3212 1.0385 1.8013
0.50 0.6083 1.6561 2.6462
0.52 1.0651 2.4527 3.6052
0.54 1.7247 3.3763 4.5594
0.56 2.5834 4.3239 5.3605
0.58 3.5809 5.1588 5.8729
0.60 4.5971 5.7458 6.0185
0.62 5.4726 5.9918 5.8039
0.64 6.0541 5.8764 5.3147
0.66 6.2462 5.4556 4.6815
0.68 6.0450 4.8397 4.0332
0.70 5.5370 4.1549 3.4605
0.72 4.8620 3.5084 3.0026
0.74 4.1606 2.9682 2.6576
0.76 3.5312 2.5631 2.4052
0.78 3.0159 2.2943 2.2258
0.80 2.6135 2.1480 2.1091
0.82 2.3058 2.1035 2.0506
0.84 2.0777 2.1340 2.0439
0.86 1.9226 2.2074 2.0739
0.88 1.8370 2.2881 2.1181
0.90 1.8109 2.3435 2.1533
0.92 1.8252 2.3516 2.1637
0.94 1.8560 2.3050 2.1449
0.96 1.8823 2.2114 2.1030
0.98 1.8912 2.0891 2.0490
1.00 1.8778 1.9612 1.9923
1.02 1.8433 1.8492 1.9378
1.04 1.7926 1.7696 1.8865
1.06 1.7330 1.7307 1.8379
1.08 1.6747 1.7327 1.7931
1.10 1.6284 1.7676 1.7551
1.12 1.6018 1.8218 1.7278
1.14 1.5965 1.8789 1.7139
1.16 1.6064 1.9229 1.7136
1.18 1.6198 1.9417 1.7238
1.20 1.6244 1.9291 1.7403
1.22 1.6114 1.8860 1.7586
1.24 1.5781 1.8200 1.7759
1.26 1.5280 1.7436 1.7922
1.28 1.4679 1.6719 1.8093
1.30 1.4065 1.6196 1.8303
1.32 1.3516 1.5982 1.8584
1.34 1.3102 1.6134 1.8955
1.36 1.2875 1.6652 1.9423
1.38 1.2873 1.7479 1.9972
1.40 1.3122 1.8529 2.0583
1.42 1.3633 1.9707 2.1236
1.44 1.4397 2.0935 2.1926
1.46 1.5377 2.2164 2.2659
1.48 1.6514 2.3372 2.3454
1.50 1.7729 2.4551 2.4330
1.52 1.8954 2.5693 2.5294
1.54 2.0150 2.6776 2.6341
1.56 2.1320 2.7769 2.7452
1.58 2.2502 2.8646 2.8607
1.60 2.3740 2.9399 2.9786
1.62 2.5049 3.0050 3.0973
1.64 2.6391 3.0647 3.2155
1.66 2.7683 3.1249 3.3315
1.68 2.8824 3.1906 3.4434
1.70 2.9731 3.2649 3.5498
1.72 3.0373 3.3482 3.6500
1.74 3.0781 3.4397 3.7446
1.76 3.1035 3.5387 3.8349
1.78 3.1247 3.6446 3.9229
1.80 3.1526 3.7582 4.0101
1.82 3.1954 3.8796 4.0977
1.84 3.2564 4.0084 4.1867
1.86 3.3354 4.1422 4.2783
1.88 3.4294 4.2774 4.3735
1.90 3.5364 4.4101 4.4732
1.92 3.6570 4.5368 4.5772
1.94 3.7958 4.6556 4.6841
1.96 3.9588 4.7655 4.7909
1.98 4.1500 4.8663 4.8937
2.00 4.3676 4.9585 4.9885
2.02 4.6007 5.0428 5.0717
2.04 4.8306 5.1209 5.1415
2.06 5.0349 5.1951 5.1980
2.08 5.1952 5.2678 5.2437
2.10 5.3033 5.3406 5.2830
2.12 5.3641 5.4127 5.3208
2.14 5.3925 5.4807 5.3612
2.16 5.4067 5.5397 5.4066
2.18 5.4213 5.5848 5.4571
2.20 5.4433 5.6136 5.5104
2.22 5.4725 5.6275 5.5632
2.24 5.5051 5.6313 5.6122
2.26 5.5376 5.6316 5.6553
2.28 5.5690 5.6351 5.6920
2.30 5.6012 5.6464 5.7231
2.32 5.6369 5.6676 5.7501
2.34 5.6780 5.6975 5.7741
2.36 5.7244 5.7330 5.7952
2.38 5.7737 5.7701 5.8122
2.40 5.8222 5.8048 5.8232
2.42 5.8660 5.8337 5.8267
2.44 5.9028 5.8552 5.8214
2.46 5.9313 5.8682 5.8075
2.48 5.9510 5.8725 5.7867
2.50 5.9608 5.8683 5.7618
2.52 5.9592 5.8564 5.7366
2.54 5.9447 5.8388 5.7154
2.56 5.9176 5.8189 5.7018
2.58 5.8799 5.8010 5.6980
2.60 5.8346 5.7892 5.7041
2.62 5.7842 5.7865 5.7175
2.64 5.7298 5.7935 5.7345
2.66 5.6718 5.8088 5.7506
2.68 5.6109 5.8294 5.7624
2.70 5.5496 5.8513 5.7680
2.72 5.4927 5.8713 5.7677
2.74 5.4471 5.8866 5.7635
2.76 5.4200 5.8958 5.7583
2.78 5.4176 5.8985 5.7552
2.80 5.4430 5.8954 5.7572
2.82 5.4952 5.8878 5.7659
2.84 5.5683 5.8771 5.7816
2.86 5.6524 5.8648 5.8034
2.88 5.7344 5.8520 5.8296
2.90 5.8012 5.8397 5.8580
2.92 5.8426 5.8285 5.8862
2.94 5.8540 5.8196 5.9122
2.96 5.8376 5.8141 5.9342
2.98 5.8018 5.8140 5.9508
3.00 5.7584 5.8218 5.9612
3.02 5.7190 5.8396 5.9658
3.04 5.6923 5.8685 5.9665
3.06 5.6833 5.9078 5.9660
3.08 5.6938 5.9547 5.9672
3.10 5.7235 6.0044 5.9726
3.12 5.7714 6.0520 5.9830
3.14 5.8353 6.0935 5.9981
3.16 5.9114 6.1269 6.0162
3.18 5.9938 6.1525 6.0356
3.20 6.0753 6.1720 6.0553
3.22 6.1485 6.1874 6.0749
3.24 6.2081 6.2004 6.0946
3.26 6.2522 6.2118 6.1147
3.28 6.2822 6.2219 6.1352
3.30 6.3026 6.2317 6.1559
3.32 6.3182 6.2422 6.1762
3.34 6.3333 6.2550 6.1956
3.36 6.3502 6.2713 6.2137
3.38 6.3697 6.2911 6.2294
```

Each is summed from zero, a row standing for 0.01 eV on either side, and the table gives the photon energy by which the area reaches each value. Areas are used since the mesh leaves spikes in the curve itself.

| Area under ε₂ from zero (eV) | Reached at rest by (eV) | At 300 K, pattern 1 (eV) | At 300 K, pattern 2 (eV) | Shift (meV) |
| --- | --- | --- | --- | --- |
| 0.01 | 0.484 | 0.443 | 0.420 | −52 ± 12 |
| 0.03 | 0.516 | 0.475 | 0.453 | −52 ± 11 |
| 0.1 | 0.558 | 0.519 | 0.495 | −51 ± 12 |
| 0.3 | 0.611 | 0.574 | 0.550 | −49 ± 12 |
| 1 | 0.735 | 0.704 | 0.679 | −43 ± 12 |
| 3 | 1.745 | 1.628 | 1.606 | −128 ± 11 |

The area in each window, in eV, shows how the motion changes the absorption there.

| Window (eV) | At rest | At 300 K |
| --- | --- | --- |
| 0.0 to 0.5 | 0.0180 | 0.0870 ± 0.0252 |
| 0.5 to 1.0 | 1.5948 | 1.6503 ± 0.0037 |
| 1.0 to 1.5 | 0.7736 | 0.9408 ± 0.0130 |
| 1.5 to 2.0 | 1.5063 | 1.8407 ± 0.0316 |
| 2.0 to 2.5 | 2.7426 | 2.7810 ± 0.0047 |
| 2.5 to 3.0 | 2.8510 | 2.9074 ± 0.0139 |

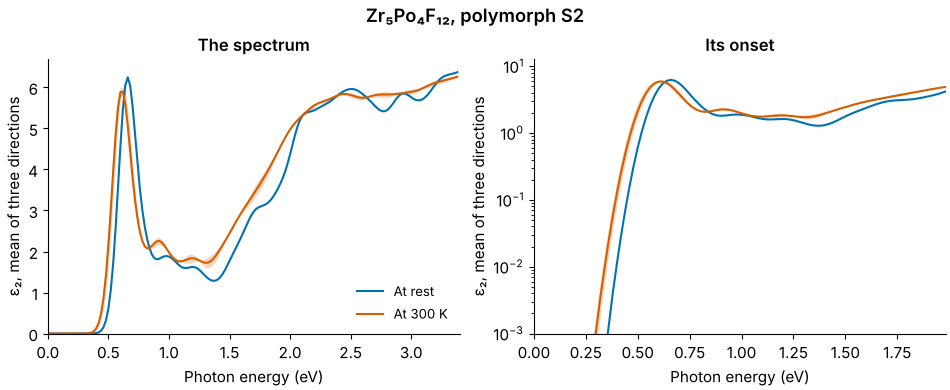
The imaginary part of the permittivity in a supercell of 126 atoms, at rest and displaced as at 300 K, on a linear and a logarithmic scale. The shading spans the two pairs of arrangements. Both curves have the same Gaussian smearing of 0.1 eV.

### Limits

The mesh's least gap at rest is 0.65 eV, against 0.59 eV at the wave vectors where the gap's shift is followed. A mesh this coarse can leave false peaks in either curve, and no finer one was tried.

The smallest areas can follow the smearing's tail and each arrangement's outermost levels, whose least gaps on the mesh are 0.59, 0.62, 0.59 and 0.57 eV. Those depend on the supercell's size, so these shifts aren't the gap's.

Electrons and holes don't interact, the gap is that of r²SCAN+rVV10, and spin–orbit coupling, thermal expansion and polar waves longer than the supercell are left out.

The bars are half the difference between two pairs of arrangements, and at least one in the last digit. They cover sampling alone, and two pairs can agree by chance.

The displacements are those of PET-MAD's harmonic phonons, and DFT's restoring work on them is 1.02 times the harmonic one.

### Wall time and hardware

VASP, r²SCAN+rVV10, self-consistent density and optical spectrum of a supercell of 126 atoms: a median of 137 min of wall time each (118 to 243 over 5 runs, to the nearest minute), on 60 virtual x86-64 CPUs of shared hosts, with one rank on each or on every other one
